# Ideal strength: Nb5Ag3Cl28, polymorph S2

The nominal charges in Nb5Ag3Cl28 are Nb +5, Ag +1 and Cl -1.

## Ideal strength of Nb5Ag3Cl28, polymorph S2

The ideal strength is the highest stress that a perfect crystal bears before it gives way. A real one fails at its flaws far sooner, but the ideal strength sets the limit, and shows which bonds go first and whether shear or tension is the easier way to fail.

The settings and the unstrained structure are those of the elastic constants: VASP with plane waves up to 600 eV and r²SCAN+rVV10, in a cell of 36 atoms with a 3×2×2 k-mesh. There is no spin polarisation or spin–orbit coupling. A load is applied in steps, each to the last one's relaxed cell. One strain is imposed, and the other five and the atoms relax until those stresses match the unstrained cell's, to forces under 10 meV/Å, or 20 after eight points. A relaxation starts from a guess in the open learned potential PET-OMat, where that stays near the start. That guess could break a bond too soon, so where the stress falls by over 3% straight after its highest, the step is done again without it. A load ends once its stress has fallen by about 2% from its highest, or after twelve steps, or at a step that doesn't settle. So only the first peak is found, which may be a slip or a change of structure rather than a fracture. The first pull is across the most widely spaced planes. The shear slides the most widely spaced planes along their shortest repeat, in one sense only. The cell keeps whatever symmetry the load leaves it, so a weaker way of failing that breaks that symmetry, or needs a larger cell, would be missed. The numbers of k-points and of points in the Fourier grids stay as they were, so along a stretch the k-mesh gets finer and the grids coarser.

For each point the listings have VASP's last cycle, its energy in eV and its stress, and then the largest force. The stress is in kbar, in the order xx, yy, zz, xy, yz, zx, and is positive in compression. In the tables it is multiplied by −0.1 and resolved on the load. It is the true stress, and the strain is the engineering one. Normal stresses first have the finite basis's offset taken off, which is 0.158 GPa, with tension positive, times the unstrained volume over the cell's own. The unstrained cell keeps a stress of 0.013 -0.006 -0.002 -0.013 -0.005 -0.004 GPa, with tension positive and in the order xx, yy, zz, yz, xz, xy. Indices are the conventional cell's, and Cartesian directions refer to the frame that has x along a and y in the plane of a and b. The unstrained cell's last point was:

```
DAV:  14    -0.397285334849E+03    0.30122E-08   -0.99238E-09  1680   0.271E-04
   1 F= -.39728533E+03 E0= -.39728533E+03  d E =-.382173E-40
  in kB      -1.70949    -1.51693    -1.56102     0.03811     0.12575     0.04675
```

Gaps are followed on the k-mesh alone, whose points are in the calculated cell's reciprocal vectors, so the true one may be smaller.

The levels, in eV, are:

```
on the mesh  k = 0.0000 0.5000 0.5000  highest filled 1.4856  lowest empty 3.1258
on the mesh  k = 0.3333 0.5000 0.0000  highest filled 1.4461  lowest empty 3.1150
```

The gap is 3.1150 − 1.4856 = 1.6294 eV.

### The pull across (0 0 1)

In Cartesian axes the pull is along (0.00, 0.00, 1.00). Each step adds a strain of 4% to the last cell. At step 2 the stress fell when the relaxation started from the guess, so that run is set aside, and from that step on the listings are of runs without one.

Step 1:

```
point 1
DAV:  11    -0.397196019462E+03   -0.12459E-05   -0.14027E-05  3600   0.139E-02
   1 F= -.39719602E+03 E0= -.39719602E+03  d E =-.214065E-33
  in kB      -1.47250    -0.58559    -5.51321     0.23471     0.19181     0.25320
  largest force 32.7 meV/Å
point 2
DAV:  14    -0.397209256630E+03   -0.19994E-06   -0.45774E-06  2216   0.941E-03
   1 F= -.39720926E+03 E0= -.39720926E+03  d E =-.963814E-26
  in kB      -1.97684    -1.27127    -7.19232     0.07062     0.25974     0.12978
  largest force 24.7 meV/Å
point 3
DAV:  11    -0.397211548178E+03   -0.15946E-05   -0.16466E-05  3736   0.194E-02
   1 F= -.39721155E+03 E0= -.39721155E+03  d E =-.638230E-24
  in kB      -1.71914    -1.44678    -7.08384     0.04702     0.16947     0.08964
  largest force 19.0 meV/Å
point 4
DAV:  11    -0.397211670185E+03   -0.25427E-06   -0.95815E-06  3112   0.165E-02
   1 F= -.39721167E+03 E0= -.39721167E+03  d E =-.864489E-23
  in kB      -1.49963    -1.51249    -7.04796     0.03683     0.07367     0.02984
  largest force 38.4 meV/Å
point 5
DAV:  10    -0.397211941333E+03   -0.56107E-06   -0.82750E-06  2720   0.117E-02
   1 F= -.39721194E+03 E0= -.39721194E+03  d E =-.422243E-23
  in kB      -1.62293    -1.46475    -7.08430     0.05882     0.12063     0.05420
  largest force 13.8 meV/Å
point 6
DAV:  10    -0.397212364166E+03    0.16735E-09   -0.25930E-06  1856   0.874E-03
   1 F= -.39721236E+03 E0= -.39721236E+03  d E =-.920547E-23
  in kB      -1.63991    -1.48008    -7.15375     0.05473     0.11954     0.05517
  largest force 10.9 meV/Å
point 7
DAV:   8    -0.397212442648E+03   -0.11912E-06   -0.31882E-06  1896   0.100E-02
   1 F= -.39721244E+03 E0= -.39721244E+03  d E =-.508110E-23
  in kB      -1.68099    -1.52673    -7.22611     0.06121     0.12043     0.05364
  largest force 8.6 meV/Å
```

The last point's cell, positions and forces are:

```
  volume of cell :      930.52
      direct lattice vectors                 reciprocal lattice vectors
     6.237174447 -0.001367693 -0.013523887     0.160319016 -0.045249707 -0.000032532
    -2.997893998-10.621557200  0.090052705    -0.000021499 -0.094145429 -0.000394363
     0.013755047  0.058831922-14.045580676    -0.000154502 -0.000560041 -0.071199269

 POSITION                                       TOTAL-FORCE (eV/Angst)
 -----------------------------------------------------------------------------------
      0.78015     -8.50808     -9.79686        -0.000043      0.001504     -0.000261
      5.14663     -0.95394     -4.52289         0.002170      0.000577     -0.001567
     -0.88043     -9.88820     -5.51288         0.000802      0.000867     -0.000828
      4.04944     -0.63353     -8.07488        -0.000503      0.001450     -0.001716
      4.25533     -0.84184     -0.98549        -0.000830     -0.002258     -0.000216
     -1.15404     -9.64330    -12.71751        -0.001572      0.000775      0.001865
      0.99793     -2.55914     -6.85335         0.000670     -0.001219      0.000638
      4.35382     -3.92965     -5.88349         0.000461     -0.000389      0.000465
      3.78618     -3.76201    -12.81062        -0.000548      0.001059      0.000279
      1.81158     -2.60216    -10.45462        -0.000560     -0.000907      0.001055
     -1.91004    -10.12412     -8.67593         0.001377     -0.001218     -0.001712
     -1.01092     -7.11699     -7.47345         0.000096     -0.000419     -0.000998
     -1.12334     -6.59611     -0.65485         0.002667      0.001471      0.000034
      1.00139     -8.19295     -2.99820        -0.000165     -0.000154      0.001167
      1.09259     -1.99868     -0.14785        -0.000589      0.000535      0.000838
      5.39994     -0.69049    -11.84318        -0.000424     -0.001450     -0.000114
      2.10428     -8.46573    -13.51826        -0.000958     -0.001771      0.000207
     -2.15089     -9.86195     -1.88037         0.000133     -0.000893      0.000269
      1.98967     -8.37721     -6.55745         0.000464      0.001583     -0.000969
      4.30033     -6.58393    -11.08941        -0.001476     -0.000071     -0.000724
      1.74698     -5.25601     -1.54059         0.002437     -0.000319     -0.001938
      4.30425     -6.81093     -3.89493         0.001255     -0.000244      0.001082
      1.80412     -2.39171     -3.61043         0.001010      0.000588     -0.000504
     -1.03537     -3.85253     -2.66992         0.002878      0.000283     -0.000370
      1.22833     -5.60873    -11.80261        -0.000376      0.000177      0.000420
      4.93353     -3.65536     -9.62019         0.000734      0.000318      0.000325
      2.22582     -5.41089     -8.64511        -0.000586     -0.000428     -0.000032
      0.92587     -5.32871     -4.79519         0.000087      0.000168     -0.000352
      3.09538     -4.60471    -10.60713         0.000335     -0.000244     -0.000438
     -0.04897     -2.92209     -4.88816        -0.001063      0.000348     -0.000131
     -0.07019     -6.22929     -2.65588        -0.002229      0.000264      0.000083
      3.12275    -10.55099      0.06504         0.000977      0.000911      0.000867
      0.04817     -9.16765     -7.47500        -0.000275     -0.000788      0.000300
      0.00660     -4.01979    -13.30862        -0.003129     -0.001341      0.000944
      3.20667     -8.84434    -10.60178         0.001914     -0.002267     -0.003945
      2.99297     -0.36514    -10.85053        -0.005142      0.003501      0.005975
 -----------------------------------------------------------------------------------
    total drift:                               -0.009852      0.010787      0.004895
```

The levels, in eV, are:

```
on the mesh  k = 0.0000 0.5000 0.5000  highest filled 1.3637  lowest empty 2.9945
on the mesh  k = 0.3333 0.5000 0.0000  highest filled 1.3171  lowest empty 2.9725
```

The gap is 2.9725 − 1.3637 = 1.6088 eV.

Step 2:

```
point 1
DAV:  12    -0.396651786101E+03    0.15170E-05   -0.27480E-06  2232   0.158E-02
   1 F= -.39665179E+03 E0= -.39665179E+03  d E =-.635795E-16
  in kB     -16.97690   -13.87347   -42.21928    -2.61828     1.94543     2.26111
  largest force 1097.0 meV/Å
point 2
DAV:  13    -0.397038308500E+03    0.72328E-06   -0.17421E-06  1888   0.676E-03
   1 F= -.39703831E+03 E0= -.39703831E+03  d E =-.164113E-16
  in kB      -0.89421    -1.89593    -8.52310     0.39644    -0.83530    -1.38261
  largest force 136.2 meV/Å
point 3
DAV:  12    -0.397054674255E+03    0.73804E-07   -0.27194E-06  1864   0.941E-03
   1 F= -.39705467E+03 E0= -.39705467E+03  d E =-.166597E-24
  in kB      -1.57362    -1.43234    -8.93473    -0.30751     0.54600     0.20637
  largest force 101.7 meV/Å
point 4
DAV:  13    -0.397058358802E+03   -0.32211E-06   -0.27344E-06  2016   0.824E-03
   1 F= -.39705836E+03 E0= -.39705836E+03  d E =-.193997E-39
  in kB      -1.93065    -1.24057    -8.46875    -0.48680     0.65109     0.82682
  largest force 70.5 meV/Å
point 5
DAV:  14    -0.397062127743E+03    0.53860E-07   -0.86945E-06  2608   0.138E-02
   1 F= -.39706213E+03 E0= -.39706213E+03  d E =-.841460E-51
  in kB      -1.74296    -1.43228    -7.63507    -0.03120     0.22245     0.41812
  largest force 64.3 meV/Å
point 6
DAV:  14    -0.397063649077E+03    0.14202E-06   -0.43745E-06  2112   0.864E-03
   1 F= -.39706365E+03 E0= -.39706365E+03  d E =-.146070E-42
  in kB      -1.53327    -1.64858    -7.16125     0.30601    -0.04403    -0.08539
  largest force 46.7 meV/Å
point 7
DAV:  10    -0.397064552752E+03    0.54964E-06   -0.10809E-05  3216   0.138E-02
   1 F= -.39706455E+03 E0= -.39706455E+03  d E =-.192641E-44
  in kB      -1.62370    -1.47192    -7.13657     0.07650     0.14247     0.08034
  largest force 19.3 meV/Å
point 8
DAV:  10    -0.397064831811E+03   -0.43947E-06   -0.24587E-06  1792   0.836E-03
   1 F= -.39706483E+03 E0= -.39706483E+03  d E =-.235390E-47
  in kB      -1.69978    -1.43386    -7.22498    -0.00976     0.16297     0.13828
  largest force 8.3 meV/Å
```

The last point's cell, positions and forces are:

```
  volume of cell :      938.74
      direct lattice vectors                 reciprocal lattice vectors
     6.235150499 -0.087223946 -0.119564705     0.159804939 -0.044311393  0.002282120
    -2.851892484-10.272839246  0.237797981    -0.001380875 -0.096989786 -0.001255637
     0.260013299  0.185406282-14.607379479    -0.001330519 -0.001216227 -0.068497669

 POSITION                                       TOTAL-FORCE (eV/Angst)
 -----------------------------------------------------------------------------------
      1.00393     -8.29038    -10.05299         0.000182     -0.005405     -0.003021
      5.29511     -0.88283     -4.83414        -0.001235      0.000448     -0.000702
     -0.61250     -9.49470     -5.65663         0.001723      0.000531     -0.004979
      4.14291     -0.67584     -8.34826         0.001691     -0.001532      0.000833
      4.25607     -0.92619     -1.05436         0.001632      0.001521      0.000160
     -0.72516     -9.14581    -13.23615         0.003293      0.000969     -0.002106
      1.11242     -2.51271     -7.03825        -0.003558      0.000655      0.004266
      4.45886     -3.88783     -6.09156         0.003137      0.001656      0.001382
      3.97121     -3.63104    -13.26896         0.000154     -0.000796      0.003921
      2.06022     -2.40065    -10.88739        -0.000015      0.000112      0.000742
     -1.67747     -9.83649     -8.79918        -0.002155     -0.000319      0.003271
     -0.73907     -6.80223     -7.75512        -0.001373      0.000392      0.000519
     -0.90641     -6.25420     -0.67374         0.002795     -0.001379     -0.005177
      1.13717     -8.01005     -3.01452         0.001488     -0.000737      0.000459
      1.05837     -2.00707     -0.12773         0.000488      0.001830      0.000114
      5.66550     -0.52765    -12.49070         0.000310      0.003308      0.001881
      2.52701     -8.02565    -14.14585        -0.000249      0.000018      0.001164
     -2.00411     -9.56090     -1.80968        -0.001555     -0.001362      0.005975
      2.24524     -8.02779     -6.82140        -0.003343     -0.001526     -0.000869
      4.49087     -6.43458    -11.52076        -0.000429      0.000200     -0.000671
      1.97992     -5.04232     -1.71052        -0.003860     -0.000184      0.000143
      4.45337     -6.71211     -3.99927         0.003628      0.000825      0.001601
      1.95703     -2.22425     -3.80767        -0.000802      0.000129     -0.001493
     -0.85340     -3.63970     -2.80228         0.001959      0.000204     -0.001930
      1.41269     -5.41390    -12.18973         0.000386     -0.000946      0.000458
      5.18828     -3.48040    -10.11698         0.000094      0.000340      0.000391
      2.48011     -5.18664     -9.05482        -0.001255     -0.000488     -0.000034
      1.05161     -5.19351     -4.91190        -0.003959     -0.002051      0.006883
      3.32054     -4.42967    -11.04379         0.001300      0.000615     -0.002451
      0.08202     -2.78393     -5.04622         0.002876     -0.004038     -0.004258
      0.12109     -6.00734     -2.72251        -0.005057      0.004689     -0.004608
      3.29018    -10.23476      0.06366         0.001359     -0.003495     -0.007088
      0.28627     -8.87797     -7.65880        -0.000507      0.002352      0.005481
      0.20089     -3.77829    -13.66202        -0.000045     -0.000793     -0.000834
      3.47248     -8.62375    -10.79374        -0.001074     -0.001688      0.000324
      3.19520     -0.25352    -11.53921         0.001976      0.005948      0.000253
 -----------------------------------------------------------------------------------
    total drift:                               -0.002033     -0.004021     -0.006199
```

The levels, in eV, are:

```
on the mesh  k = 0.0000 0.5000 0.5000  highest filled 1.1437  lowest empty 2.9357
on the mesh  k = 0.0000 0.0000 0.5000  highest filled 1.0927  lowest empty 2.8827
```

The gap is 2.8827 − 1.1437 = 1.7390 eV.

Step 3:

```
point 1
DAV:  12    -0.396508958438E+03    0.12199E-05   -0.13668E-06  1888   0.119E-02
   1 F= -.39650896E+03 E0= -.39650896E+03  d E =-.793916E-42
  in kB     -16.55190   -13.55006   -41.38432    -2.45700     1.76837     2.05172
  largest force 1118.9 meV/Å
point 2
DAV:  13    -0.396914894860E+03    0.56300E-06   -0.16414E-06  1848   0.645E-03
   1 F= -.39691489E+03 E0= -.39691489E+03  d E =-.230946E-56
  in kB      -1.17220    -2.43447    -7.42881     0.19944    -0.74868    -1.68397
  largest force 154.2 meV/Å
point 3
DAV:  13    -0.396947750463E+03    0.17837E-07   -0.18993E-06  1728   0.114E-02
   1 F= -.39694775E+03 E0= -.39694775E+03  d E =-.427614E-69
  in kB      -1.70774    -1.90737    -6.98554    -0.46748     0.32435     0.09039
  largest force 116.8 meV/Å
point 4
DAV:  12    -0.396967245251E+03    0.78522E-06   -0.14639E-05  3728   0.178E-02
   1 F= -.39696725E+03 E0= -.39696725E+03  d E =-.795080E-76
  in kB      -1.84207    -1.53072    -5.88454    -0.63557     0.68022     0.81147
  largest force 72.3 meV/Å
point 5
DAV:  13    -0.396983936500E+03   -0.62635E-06   -0.23033E-06  1760   0.104E-02
   1 F= -.39698394E+03 E0= -.39698394E+03  d E =-.369620E-78
  in kB      -1.38846    -1.35629    -3.50672    -0.21218     0.49813     0.58057
  largest force 53.9 meV/Å
point 6
DAV:  13    -0.396993413250E+03   -0.78169E-07   -0.13443E-06  1800   0.114E-02
   1 F= -.39699341E+03 E0= -.39699341E+03  d E =-.491357E-77
  in kB      -1.65212    -1.70431    -2.15188    -0.01344     0.07911    -0.04724
  largest force 43.8 meV/Å
point 7
DAV:  11    -0.396995254849E+03    0.22839E-06   -0.14168E-06  1736   0.882E-03
   1 F= -.39699525E+03 E0= -.39699525E+03  d E =-.142927E-72
  in kB      -1.79719    -1.45042    -1.58317     0.29719    -0.05476    -0.01775
  largest force 38.0 meV/Å
point 8
DAV:  13    -0.396996600476E+03   -0.91572E-06   -0.18837E-06  1856   0.809E-03
   1 F= -.39699660E+03 E0= -.39699660E+03  d E =-.640989E-78
  in kB      -1.95720    -1.51614    -1.21984     0.10829     0.14411     0.21845
  largest force 32.2 meV/Å
point 9
DAV:  12    -0.396993578348E+03   -0.45391E-07   -0.81709E-06  3064   0.245E-02
   1 F= -.39699358E+03 E0= -.39699358E+03  d E =-.130970E-69
  in kB      -2.14373    -1.97830    -0.96129     0.02559     0.30663     0.08561
  largest force 38.5 meV/Å
point 10
DAV:  14    -0.396997514762E+03    0.92105E-06   -0.29409E-06  1840   0.116E-02
   1 F= -.39699751E+03 E0= -.39699751E+03  d E =-.965752E-70
  in kB      -1.75446    -1.60060    -1.15259    -0.01704     0.07712    -0.05404
  largest force 16.9 meV/Å
```

The last point's cell, positions and forces are:

```
  volume of cell :      933.18
      direct lattice vectors                 reciprocal lattice vectors
     6.267239715 -0.292796199 -0.319396009     0.157990786 -0.040700082  0.006521554
    -2.522696632 -9.712322583  0.501489955    -0.004910308 -0.101841026 -0.002991313
     0.733395317  0.411138453-15.201335593    -0.003481543 -0.002504570 -0.066019401

 POSITION                                       TOTAL-FORCE (eV/Angst)
 -----------------------------------------------------------------------------------
      1.40946     -8.00047    -10.30742         0.000924      0.001651      0.004882
      5.64407     -0.86964     -5.37565        -0.000216      0.007387      0.002527
     -0.01060     -8.82975     -5.75398        -0.002935      0.000238      0.002882
      4.26972     -0.80422     -8.63728        -0.002358      0.003251      0.001883
      4.32713     -1.15839     -1.07447        -0.005002     -0.001088      0.005156
      0.19637     -8.22578    -13.74766        -0.005179      0.006391     -0.007368
      1.30655     -2.55487     -7.27356         0.005771      0.003566     -0.007662
      4.68307     -3.93935     -6.32882        -0.001662     -0.000445      0.000519
      4.48872     -3.51116    -13.81653        -0.002125     -0.002080      0.004414
      2.59404     -2.10796    -11.49111         0.008621     -0.001173     -0.003134
     -1.23438     -9.42899     -8.81014         0.003824      0.000276      0.003597
     -0.24777     -6.33516     -8.06691         0.000403     -0.007530     -0.001001
     -0.56893     -5.74208     -0.63567         0.001589     -0.000289      0.002539
      1.37455     -7.72011     -2.85675         0.000178     -0.001404     -0.000104
      1.87658     -1.53954    -15.18174         0.000242     -0.001557      0.000419
      6.32565     -0.28827    -13.21253        -0.005933     -0.001158      0.013789
      3.45528     -7.35174    -14.79806         0.001394      0.000946     -0.003558
     -1.72613     -9.13597     -1.64040         0.004308      0.002770     -0.010184
      2.77920     -7.48989     -7.19424         0.002622      0.000466     -0.003232
      5.01335     -6.18115    -11.88123        -0.007190     -0.008422      0.005057
      2.33732     -4.67986     -1.86426        -0.006136     -0.004448     -0.002655
      4.72800     -6.60939     -4.08039         0.005537      0.002064      0.004056
      2.27424     -2.01167     -4.11788        -0.003508     -0.000186     -0.003012
     -0.51242     -3.28117     -2.92240         0.000050     -0.003533     -0.001175
      1.91848     -5.16895    -12.58136         0.005051     -0.000814      0.002848
      5.73367     -3.10819    -10.73329        -0.006538     -0.004401     -0.005275
      3.05510     -4.75494     -9.47318         0.002587     -0.000402     -0.003579
      1.26694     -5.04338     -4.98350        -0.000907     -0.000720      0.001037
      3.85465     -4.15671    -11.52836         0.001466      0.010675     -0.000367
      0.33319     -2.61530     -5.23519         0.001857     -0.003687      0.005580
      0.42492     -5.66861     -2.71566        -0.001411      0.003384      0.001399
      3.71598     -9.80303      0.12363         0.009279      0.006332     -0.005396
      0.78041     -8.42414     -7.84773        -0.007564      0.000175     -0.004636
      0.72141     -3.31717    -13.85774        -0.000591      0.000813      0.000611
      3.92125     -8.11827    -10.69143         0.008125      0.008858     -0.004462
      3.79272     -0.23347    -12.67804        -0.004571     -0.015906      0.003605
 -----------------------------------------------------------------------------------
    total drift:                               -0.001692     -0.001551      0.001671
```

The levels, in eV, are:

```
on the mesh  k = 0.3333 0.5000 0.0000  highest filled 1.1424  lowest empty 2.9845
on the mesh  k = 0.0000 0.0000 0.5000  highest filled 1.1249  lowest empty 2.9057
```

The gap is 2.9057 − 1.1424 = 1.7633 eV.

The table follows the longest of each kind of bond that the unstrained crystal has, which are the contacts within 1.2 times an atom's nearest distance and under 1 Å longer than the sum of the covalent radii, or else under 1.1 times that sum, counting only a cation's distances to anions. Together, the steps are:

| strain (%) | stress (GPa) | energy (meV/atom) | volume (Å³/atom) | space group | gap on the mesh (eV) | longest Ag–Cl (Å) | longest Nb–Cl (Å) |
| --- | --- | --- | --- | --- | --- | --- | --- |
| 0.00 | -0.002 | 0.00 | 25.454 | P1 | 1.629 | 2.983 | 2.612 |
| 4.00 | 0.567 | 2.02 | 25.848 | P1 | 1.609 | 3.141 | 2.600 |
| 8.17 | 0.569 | 6.13 | 26.076 | P1 | 1.739 | 3.534 | 2.601 |
| 12.59 | -0.040 | 8.00 | 25.922 | P1 | 1.763 | 4.245 | 2.614 |

In the relaxed steps the other five stresses stay within 0.011 GPa of the unstrained cell's. The first step's rise in stress over its strain is 14.2 GPa, where the elastic tensor, calculated separately, gives 18.9 for a very small one. The work of a step is the mean of stress times volume at its two ends, times its logarithmic strain, summed over the components. Up to step 2 that comes to 5.5 meV per atom, against a rise in energy of 6.1.

The highest stress is 0.57 GPa, at step 2, so the peak lies at a strain between 4.0 and 12.6%. If the curve bends downwards, no step rises by more than the one before it, so the peak is at most 2 × 0.567 − (-0.002) = 1.14 GPa. The strength is then 0.57 to 1.14 GPa. At step 3 the bond that has stretched most in proportion, which need not be the longest, is Ag–Cl, from 2.89 Å at rest to 4.24.

### The shear on (0 0 1) along [1 0 0]

In Cartesian axes the plane's normal is (0.00, 0.00, 1.00), and the side that it faces slides along (1.00, 0.00, 0.00). Each step adds a strain of 5.3% to the last cell. At step 3 the stress fell when the relaxation started from the guess, so that run is set aside, and from that step on the listings are of runs without one.

Step 1:

```
point 1
DAV:  12    -0.397250217726E+03   -0.40585E-07   -0.22337E-06  1928   0.847E-03
   1 F= -.39725022E+03 E0= -.39725022E+03  d E =-.322418E-39
  in kB      -1.41440    -1.21874    -1.53575    -0.13676     0.19984    -1.90925
  largest force 21.0 meV/Å
point 2
DAV:  14    -0.397252385149E+03   -0.12283E-05   -0.90038E-06  2640   0.129E-02
   1 F= -.39725239E+03 E0= -.39725239E+03  d E =-.106798E-39
  in kB      -1.63699    -1.53526    -1.50767     0.05096     0.13098    -2.04974
  largest force 8.2 meV/Å
point 3
DAV:   8    -0.397252769284E+03    0.51888E-07   -0.62538E-06  2672   0.117E-02
   1 F= -.39725277E+03 E0= -.39725277E+03  d E =-.175648E-38
  in kB      -1.65275    -1.55355    -1.48027     0.02080     0.08363    -2.02455
  largest force 6.7 meV/Å
```

The last point's cell, positions and forces are:

```
  volume of cell :      920.91
      direct lattice vectors                 reciprocal lattice vectors
     6.278207387  0.057639851  0.008984377     0.159714932 -0.045899137 -0.008664885
    -3.120067983-10.852494148 -0.023235832     0.000847483 -0.092389472  0.000516317
    -0.759057110 -0.082704497-13.553173671     0.000104422  0.000127968 -0.073790086

 POSITION                                       TOTAL-FORCE (eV/Angst)
 -----------------------------------------------------------------------------------
      0.17635     -8.73868     -9.61088        -0.001243      0.000986     -0.000839
      4.82435     -1.00612     -4.32878        -0.000030     -0.000813      0.001140
     -1.38673    -10.14727     -5.33569        -0.000746     -0.001495      0.000270
      3.60960     -0.65451     -7.79371        -0.001062      0.000136     -0.002144
      4.32954     -0.81752     -0.88395        -0.001348     -0.000938      0.000192
     -1.96016     -9.97543    -12.37406        -0.001716      0.000982     -0.001102
      0.57858     -2.61752     -6.73280        -0.000447      0.000600     -0.001030
      4.01440     -3.98336     -5.69620         0.000686     -0.000013      0.000817
      3.21023     -3.91042    -12.46411        -0.000319      0.000089     -0.000307
      1.23395     -2.76041    -10.11265        -0.000494     -0.000464      0.000312
     -2.48476    -10.37371     -8.47674         0.000655     -0.000549      0.001211
     -1.57538     -7.36720     -7.25066        -0.000444     -0.000537      0.000834
     -1.32380     -6.82944     -0.62347         0.000429      0.000031      0.002832
      0.75506     -8.35134     -3.00021         0.000598      0.000658      0.000164
      1.20016     -1.98050     -0.13719        -0.000183      0.000638     -0.000151
      4.81229     -0.79893    -11.30415        -0.001236      0.000223      0.001904
      1.30706     -8.79635    -13.08251        -0.000160      0.000310      0.000950
     -2.29462    -10.10958     -1.99805        -0.000518      0.000149     -0.000111
      1.46675     -8.62153     -6.42285         0.000045     -0.000389      0.000020
     -2.52209     -6.77829    -10.73218        -0.000531     -0.000103     -0.000791
      1.51427     -5.41543     -1.54337         0.000094     -0.000020      0.000083
      4.04814     -6.90592     -3.80063         0.000092     -0.000745      0.000154
      1.47352     -2.52339     -3.52989         0.000553      0.000831      0.000854
      4.95888     -3.96324     -2.52955        -0.000961     -0.000009      0.001477
      0.66757     -5.77725    -11.43009        -0.000850     -0.000661      0.000923
      4.36787     -3.78295     -9.28462        -0.000703     -0.000421     -0.000203
      1.68171     -5.56644     -8.28578        -0.000196     -0.001047      0.000032
      0.58877     -5.44455     -4.76178        -0.000158      0.000165     -0.000564
      2.52859     -4.75015    -10.25543        -0.002373     -0.000363     -0.000836
     -0.41868     -3.02628     -4.75468         0.001728     -0.000195     -0.000484
     -0.33922     -6.40789     -2.63323         0.006301      0.001679     -0.001619
      2.33126    -10.83427    -13.55089         0.001200     -0.001216     -0.000746
     -0.49023     -9.40370     -7.30696        -0.001624     -0.000185     -0.000146
     -0.61758     -4.26230    -12.98787         0.004095     -0.001314     -0.001974
      2.61577     -8.98155    -10.31797         0.002359      0.000887     -0.000348
      2.38617     -0.48163    -10.46437        -0.001493      0.003114     -0.000773
 -----------------------------------------------------------------------------------
    total drift:                                0.005995      0.001537     -0.003210
```

The levels, in eV, are:

```
on the mesh  k = 0.0000 0.5000 0.5000  highest filled 1.4727  lowest empty 3.0833
on the mesh  k = 0.3333 0.5000 0.0000  highest filled 1.4570  lowest empty 3.0720
```

The gap is 3.0720 − 1.4727 = 1.5993 eV.

Step 2:

```
point 1
DAV:  12    -0.397180217660E+03   -0.31727E-06   -0.21238E-06  1928   0.106E-02
   1 F= -.39718022E+03 E0= -.39718022E+03  d E =-.349637E-37
  in kB      -1.42343    -1.26820    -1.37698    -0.04613     0.14899    -2.15793
  largest force 20.5 meV/Å
point 2
DAV:  13    -0.397182168901E+03    0.57189E-07   -0.27396E-06  1888   0.679E-03
   1 F= -.39718217E+03 E0= -.39718217E+03  d E =-.277070E-39
  in kB      -1.66796    -1.47578    -1.56206     0.02926     0.12401    -2.14770
  largest force 10.8 meV/Å
point 3
DAV:  10    -0.397182397603E+03    0.66622E-06   -0.45195E-06  2048   0.133E-02
   1 F= -.39718240E+03 E0= -.39718240E+03  d E =-.406012E-38
  in kB      -1.71764    -1.54414    -1.56868     0.03495     0.11755    -2.17255
  largest force 5.7 meV/Å
```

The last point's cell, positions and forces are:

```
  volume of cell :      928.04
      direct lattice vectors                 reciprocal lattice vectors
     6.274356589  0.147405382  0.009087188     0.160530936 -0.047988305 -0.017012877
    -3.273501906-10.935866670 -0.041416582     0.002162639 -0.092091950  0.000624983
    -1.481831791 -0.127253881-13.623395244     0.000100504  0.000247960 -0.073416389

 POSITION                                       TOTAL-FORCE (eV/Angst)
 -----------------------------------------------------------------------------------
     -0.45821     -8.80291     -9.68884         0.001469     -0.000144     -0.001354
      4.36426     -0.97628     -4.33182         0.001470      0.001139      0.001403
     -1.99689    -10.22637     -5.41210         0.001469      0.000941     -0.000433
      3.14923     -0.63685     -7.85200        -0.000368      0.000169      0.000400
      4.47080     -0.76906     -0.85149        -0.002202     -0.000380     -0.001126
     -2.71039    -10.07331    -12.44758        -0.002758      0.000723     -0.000184
      0.14274     -2.61038     -6.76086         0.003421     -0.000075     -0.001300
      3.62351     -3.97152     -5.69403         0.002565     -0.000114      0.001026
      2.63699     -3.88631    -12.50373        -0.001589     -0.000337      0.000070
      0.65784     -2.76593    -10.15297        -0.000746      0.000014     -0.000148
     -3.10492    -10.45261     -8.55766         0.002209      0.000544      0.001338
     -2.21090     -7.44829     -7.31357         0.001308     -0.000638      0.001278
     -1.53905     -6.87761     -0.64460         0.000694      0.001176      0.000054
      0.54329     -8.35180     -3.04981        -0.000630      0.001167      0.000498
      1.37017     -1.96369     -0.13041        -0.000880      0.001078     -0.000735
      4.25041     -0.77382    -11.35415        -0.000930     -0.000297      0.000851
      0.52433     -8.85868    -13.15287        -0.000770      0.000167      0.000037
     -2.33790    -10.18673     -1.99727        -0.000680     -0.000881      0.000846
      0.84710     -8.67459     -6.51268         0.000153      0.000268      0.000383
     -3.08914     -6.86254    -10.80121        -0.000748     -0.000266     -0.000047
      1.26537     -5.40941     -1.61924        -0.003091      0.000289      0.000372
     -2.48964     -7.05051     -3.82185        -0.000685     -0.001112      0.000097
      1.06405     -2.50175     -3.56391         0.001694      0.000348     -0.000394
      4.62906     -3.94057     -2.54210         0.000900     -0.001053      0.001839
      0.10717     -5.78381    -11.50703        -0.001090      0.000234      0.000161
      3.78890     -3.79762     -9.31897        -0.001658     -0.000463     -0.000711
      1.08435     -5.59086     -8.35462         0.000160      0.000042      0.000068
      0.25863     -5.44423     -4.81040         0.000158      0.001652     -0.000429
      1.95124     -4.75219    -10.30555        -0.000812     -0.000845      0.000333
     -0.82241     -3.05560     -4.77472         0.001958     -0.000896      0.001702
     -0.60710     -6.44005     -2.66672        -0.000782      0.000508     -0.000174
     -4.69511    -11.02514    -13.62548         0.000373     -0.001067      0.001818
     -1.10511     -9.47489     -7.38285        -0.003079     -0.001203     -0.001325
     -1.20268     -4.27951    -13.05960         0.001680     -0.001696     -0.005177
      1.97711     -8.94577    -10.38471         0.002176      0.000860     -0.003767
      1.83113     -0.48706    -10.52861        -0.000359      0.000150      0.002730
 -----------------------------------------------------------------------------------
    total drift:                                0.001656      0.001019      0.001943
```

The levels, in eV, are:

```
on the mesh  k = 0.3333 0.5000 0.0000  highest filled 1.4068  lowest empty 3.0156
on the mesh  k = 0.0000 0.5000 0.0000  highest filled 1.4053  lowest empty 3.0104
```

The gap is 3.0104 − 1.4068 = 1.6036 eV.

Step 3:

```
point 1
DAV:  12    -0.396823426692E+03   -0.36856E-06   -0.28462E-06  2032   0.832E-03
   1 F= -.39682343E+03 E0= -.39682343E+03  d E =-.638798E-31
  in kB      -7.17986     0.14842     6.01439    -1.95496    -3.70765   -20.83900
  largest force 769.0 meV/Å
point 2
DAV:  15    -0.397112932085E+03    0.10610E-05   -0.25540E-06  1728   0.699E-03
   1 F= -.39711293E+03 E0= -.39711293E+03  d E =-.133096E-29
  in kB      -1.58103    -0.60354     0.19951     0.92883     0.35247    -1.54130
  largest force 114.1 meV/Å
point 3
DAV:  14    -0.397124251536E+03   -0.61061E-06   -0.22330E-06  1872   0.990E-03
   1 F= -.39712425E+03 E0= -.39712425E+03  d E =-.117225E-28
  in kB      -1.30996    -1.31460    -1.51337     0.35035     0.21684    -1.61334
  largest force 76.4 meV/Å
point 4
DAV:  12    -0.397131457896E+03    0.80010E-07   -0.20199E-06  1728   0.826E-03
   1 F= -.39713146E+03 E0= -.39713146E+03  d E =-.161755E-26
  in kB      -2.53802    -1.72939    -2.66158    -0.42581     0.07605    -1.49723
  largest force 67.8 meV/Å
point 5
DAV:  11    -0.397133425418E+03    0.13901E-05   -0.34910E-06  1848   0.145E-02
   1 F= -.39713343E+03 E0= -.39713343E+03  d E =-.916515E-29
  in kB      -2.03064    -1.55142    -1.96868    -0.15795     0.08580    -1.03308
  largest force 30.3 meV/Å
point 6
DAV:  11    -0.397133983503E+03   -0.89789E-06   -0.19497E-06  1728   0.152E-02
   1 F= -.39713398E+03 E0= -.39713398E+03  d E =-.635093E-32
  in kB      -1.37336    -1.39200    -1.18199     0.21986     0.10538    -0.74067
  largest force 28.7 meV/Å
point 7
DAV:  10    -0.397134230328E+03   -0.95771E-06   -0.28220E-06  2096   0.104E-02
   1 F= -.39713423E+03 E0= -.39713423E+03  d E =-.362690E-29
  in kB      -1.62484    -1.46495    -1.48459     0.07082     0.12780    -0.96027
  largest force 9.1 meV/Å
point 8
DAV:  10    -0.397134551947E+03    0.99222E-07   -0.44746E-06  2168   0.152E-02
   1 F= -.39713455E+03 E0= -.39713455E+03  d E =-.466016E-30
  in kB      -1.44390    -1.39504    -1.27507     0.09265     0.12448    -0.95006
  largest force 11.2 meV/Å
point 9
DAV:   9    -0.397134758286E+03    0.13810E-05   -0.64155E-06  2304   0.121E-02
   1 F= -.39713476E+03 E0= -.39713476E+03  d E =-.157266E-29
  in kB      -1.62817    -1.52254    -1.51055     0.07083     0.11017    -0.94205
  largest force 11.2 meV/Å
point 10
DAV:  15    -0.397134151617E+03   -0.12385E-05   -0.66086E-06  2576   0.893E-03
   1 F= -.39713415E+03 E0= -.39713415E+03  d E =-.426930E-28
  in kB      -2.04363    -1.78198    -2.07577    -0.00094     0.09089    -0.91657
  largest force 50.7 meV/Å
point 11
DAV:  11    -0.397134860299E+03    0.54504E-06   -0.39030E-06  1968   0.100E-02
   1 F= -.39713486E+03 E0= -.39713486E+03  d E =-.370101E-29
  in kB      -1.82937    -1.56472    -1.74044    -0.01176     0.10437    -0.95445
  largest force 10.8 meV/Å
```

The last point's cell, positions and forces are:

```
  volume of cell :      931.99
      direct lattice vectors                 reciprocal lattice vectors
     6.257579690  0.272428136  0.009318842     0.162057075 -0.050831192 -0.025455180
    -3.481246191-11.069600301 -0.058125537     0.003986668 -0.091594677  0.000651831
    -2.203877224 -0.193030004-13.645236702     0.000093693  0.000355458 -0.073305808

 POSITION                                       TOTAL-FORCE (eV/Angst)
 -----------------------------------------------------------------------------------
     -1.17726     -8.92371     -9.71342         0.002804      0.000001      0.002572
      3.91681     -0.95196     -4.32509         0.002381     -0.001181     -0.001370
     -2.72622    -10.37389     -5.45292         0.005457      0.001198     -0.003850
      2.66295     -0.61798     -7.86349         0.000753      0.000868      0.000155
      4.59291     -0.65374     -0.90785         0.000919      0.000881      0.001766
     -3.56432    -10.24217    -12.45310        -0.000945     -0.001341     -0.005157
     -0.20263     -2.61740     -6.74190        -0.001877     -0.005134      0.003576
      3.31447     -3.96955     -5.68436         0.003619      0.001436      0.002288
      1.97718     -3.87622    -12.50638        -0.000065      0.001166      0.002669
     -0.03380     -2.80571    -10.16583         0.000115     -0.000027     -0.000378
     -3.81438    -10.60659     -8.60859         0.002209     -0.000283      0.004010
     -2.97751     -7.60535     -7.34565         0.000560      0.000883     -0.000496
     -1.70553     -6.95129     -0.65327        -0.001104      0.001258     -0.001900
      0.43025     -8.35489     -3.06038        -0.002017      0.000641      0.000005
      1.51275     -1.92840     -0.16170         0.000392      0.000387      0.000992
      3.60615     -0.74676    -11.41572        -0.001508     -0.001555     -0.001337
     -0.35683     -8.94254    -13.20393        -0.001183     -0.001470      0.001086
     -2.39971    -10.27430     -1.99674        -0.003499     -0.001512      0.004712
      0.10228     -8.76637     -6.52748        -0.003033     -0.000652     -0.001958
     -3.72461     -6.99574    -10.84091         0.000030      0.002195      0.000543
      1.06270     -5.39542     -1.65231        -0.000826     -0.001510     -0.003134
     -2.63949     -7.16592     -3.84308         0.002649     -0.001308      0.001496
      0.69296     -2.46921     -3.54004        -0.002750      0.000333     -0.002116
      4.33418     -3.90751     -2.53469        -0.001135     -0.000660     -0.001756
     -0.54065     -5.81878    -11.58048         0.005533      0.000969      0.004848
      3.08829     -3.82575     -9.30632        -0.002924     -0.002419     -0.001629
      0.36668     -5.65650     -8.41375         0.001071      0.000499     -0.005135
      0.02622     -5.44125     -4.81479         0.001480      0.000404      0.000025
      1.27187     -4.78172    -10.33215        -0.005768     -0.003548      0.000050
     -1.16180     -3.10490     -4.76207        -0.002193      0.004326     -0.001733
     -0.79131     -6.48652     -2.67269         0.002886     -0.000707      0.002979
     -5.52360    -11.20688    -13.67509         0.006588      0.004891     -0.003396
     -1.82181     -9.60618     -7.41375        -0.010151     -0.003583      0.000502
     -1.84887     -4.25588    -13.08870         0.000946      0.002852      0.003750
      1.24770     -8.89992    -10.39319         0.001167     -0.000965      0.000068
      1.21767     -0.55566    -10.54263        -0.000580      0.002667     -0.002744
 -----------------------------------------------------------------------------------
    total drift:                                0.000182      0.006615     -0.000438
```

The levels, in eV, are:

```
on the mesh  k = 0.3333 0.5000 0.0000  highest filled 1.3558  lowest empty 2.9938
on the mesh  k = 0.0000 0.5000 0.5000  highest filled 1.3443  lowest empty 2.9766
```

The gap is 2.9766 − 1.3558 = 1.6208 eV.

The table follows the longest of each kind of bond that the unstrained crystal has, which are the contacts within 1.2 times an atom's nearest distance and under 1 Å longer than the sum of the covalent radii, or else under 1.1 times that sum, counting only a cation's distances to anions. Together, the steps are:

| strain (%) | stress (GPa) | energy (meV/atom) | volume (Å³/atom) | space group | gap on the mesh (eV) | longest Ag–Cl (Å) | longest Nb–Cl (Å) |
| --- | --- | --- | --- | --- | --- | --- | --- |
| 0.00 | -0.005 | 0.00 | 25.454 | P1 | 1.629 | 2.983 | 2.612 |
| 5.34 | 0.202 | 0.90 | 25.581 | P1 | 1.599 | 3.064 | 2.620 |
| 10.68 | 0.217 | 2.86 | 25.779 | P1 | 1.604 | 3.127 | 2.622 |
| 16.02 | 0.095 | 4.18 | 25.889 | P1 | 1.621 | 3.307 | 2.622 |

In the relaxed steps the other five stresses stay within 0.020 GPa of the unstrained cell's. The first step's rise in stress over its strain is 3.9 GPa, where the elastic tensor, calculated separately, gives 5.0 for a very small one. The work of a step is the mean of stress times volume at its two ends, times its logarithmic strain, summed over the components. Up to step 2 that comes to 2.6 meV per atom, against a rise in energy of 2.9.

The highest stress is 0.22 GPa, at step 2, so the peak lies at a strain between 5.3 and 16.0%. If the curve bends downwards, no step rises by more than the one before it, so the peak is at most 2 × 0.202 − (-0.005) = 0.41 GPa. The strength is then 0.22 to 0.41 GPa. At step 3 the bond that has stretched most in proportion, which need not be the longest, is Ag–Cl, from 2.96 Å at rest to 3.31.

### All the loads

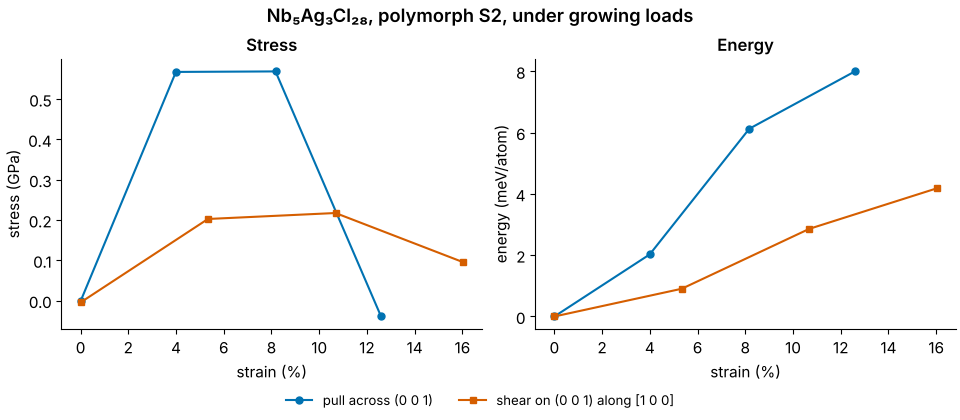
The stress (left) and the energy (right) of polymorph S2 along each load, with the other strains and the atoms relaxed at every step. A curve's peak, which lies near its highest point, is its ideal strength.

These strengths are for a perfect crystal at 0 K, with its symmetry kept, and along these loads alone. The weakest direction may be another, and vibrations and flaws would lower them all. Their ranges come from the steps' size alone, and leave out the k-mesh and the functional's error.
